# Charges and bonding: ErCrInO5, polymorph F1

The nominal charges in ErCrInO5 are Er +3, Cr +6, In +1 and O -2.

Values are for ordering F1-1 (Pmc21) alone. It stands for 100% of this polymorph's weight at 300 K, which includes any orderings that have no DFT of their own.

Bader's analysis divides space at the surfaces across which the electron density has no gradient, so that each nucleus has a basin. The basins were found in the density of all electrons, rebuilt from the projector-augmented waves, with the weights of Yu and Trinkle in critic2. The smooth valence density was then added up in them, since a grid can't resolve the cusps at the nuclei.

The cell has 32 atoms, and these vectors in Å, which fix the axes x, y and z and all fractional coordinates: a₁ = (5.8925, 0.0000, 0.0000); a₂ = (0.0000, 7.6239, 0.0000); a₃ = (0.0000, 0.0000, 8.4399). The 4f electrons of Er are kept in the core, so their levels, moments and transitions are left out. The density is that of r²SCAN+rVV10 in VASP at 600 eV, on a 3×2×2 mesh of k-points, and is tabulated on a grid of 90×120×128 points. A Hubbard U − J of 1.8 eV on the d shell of Cr is added, as calculated in VASP for this composition, chosen within the range tried to match half of HSE06's gap, and the structure is kept as it was relaxed, without a U and with the relaxation's own spins. The spins are parallel, as in the relaxation, which need not be the lowest order.

```
       N       E                     dE             d eps       ncg     rms          rms(c)
DAV:   1     0.870441187534E+04    0.87044E+04   -0.75270E+04  8872   0.585E+03
DAV:   2     0.367711982429E+04   -0.50273E+04   -0.44637E+04  7128   0.207E+03
DAV:   3     0.972092679572E+03   -0.27050E+04   -0.25451E+04  8800   0.107E+03
DAV:   4    -0.521188041754E+02   -0.10242E+04   -0.94231E+03 10368   0.749E+02
DAV:   5    -0.420603518390E+03   -0.36848E+03   -0.34315E+03 10048   0.575E+02
DAV:   6    -0.556284993990E+03   -0.13568E+03   -0.12908E+03 10560   0.381E+02    0.118E+02
DAV:   7    -0.467815613887E+03    0.88469E+02   -0.52247E+02  9888   0.276E+02    0.632E+01
DAV:   8    -0.476205481382E+03   -0.83899E+01   -0.20113E+02 10752   0.147E+02    0.409E+01
DAV:   9    -0.480828061552E+03   -0.46226E+01   -0.64827E+01 10672   0.874E+01    0.301E+01
DAV:  10    -0.483249150843E+03   -0.24211E+01   -0.40210E+01 10640   0.621E+01    0.147E+01
DAV:  11    -0.484748418508E+03   -0.14993E+01   -0.15439E+01 10744   0.497E+01    0.120E+01
DAV:  12    -0.485284609625E+03   -0.53619E+00   -0.55734E+00 10752   0.185E+01    0.885E+00
DAV:  13    -0.485269777557E+03    0.14832E-01   -0.27526E+00 10752   0.164E+01    0.594E+00
DAV:  14    -0.485378159140E+03   -0.10838E+00   -0.18575E+00 10752   0.111E+01    0.278E+00
DAV:  15    -0.485441852449E+03   -0.63693E-01   -0.62172E-01 10512   0.720E+00    0.158E+00
DAV:  16    -0.485461853697E+03   -0.20001E-01   -0.24300E-01 10752   0.355E+00    0.680E-01
DAV:  17    -0.485471015728E+03   -0.91620E-02   -0.11265E-01 10704   0.249E+00    0.383E-01
DAV:  18    -0.485476232370E+03   -0.52166E-02   -0.58496E-02 10752   0.162E+00    0.277E-01
DAV:  19    -0.485479052501E+03   -0.28201E-02   -0.28204E-02 10584   0.141E+00    0.147E-01
DAV:  20    -0.485480462593E+03   -0.14101E-02   -0.13529E-02 10608   0.660E-01    0.116E-01
DAV:  21    -0.485481161552E+03   -0.69896E-03   -0.67465E-03  8136   0.526E-01    0.410E-02
DAV:  22    -0.485481518114E+03   -0.35656E-03   -0.34872E-03  9576   0.331E-01    0.507E-02
DAV:  23    -0.485481674376E+03   -0.15626E-03   -0.17427E-03  7216   0.288E-01    0.287E-02
DAV:  24    -0.485481769430E+03   -0.95054E-04   -0.91370E-04  6568   0.173E-01    0.183E-02
DAV:  25    -0.485481821821E+03   -0.52392E-04   -0.45895E-04  6120   0.143E-01    0.132E-02
DAV:  26    -0.485481849656E+03   -0.27835E-04   -0.23636E-04  5720   0.121E-01    0.159E-02
DAV:  27    -0.485481862913E+03   -0.13257E-04   -0.12952E-04  5728   0.891E-02    0.147E-02
DAV:  28    -0.485481870923E+03   -0.80097E-05   -0.66095E-05  5352   0.740E-02
   1 F= -.48548187E+03 E0= -.48548187E+03  d E =-.392238E-44  mag=     8.0000
```

This is critic2's table, with the atoms in order of atomic number. Volumes are in bohr³, each of 0.14818 Å³. The last column has the valence electrons in each basin, and the columns cp, ncp and mult, which label the sites, aren't used. Nor are Pop and Lap, the sums of the whole density and its Laplacian, which the cusps spoil.

```
* Integrated atomic properties
# Integrable properties 1 to 4
# Id   cp   ncp   Name  Z   mult     Volume            Pop             Lap          electrons
  1    1    1      O    8   --   8.36119274E+01  9.34962470E+00 -2.39479146E-02  7.24716347E+00
  2    2    2      O    8   --   8.05458566E+01  9.34050970E+00 -1.55234710E-01  7.14838345E+00
  3    3    3      O    8   --   8.31191019E+01  9.36437726E+00  4.63596167E-03  7.28536854E+00
  4    4    4      O    8   --   7.88496145E+01  9.20136855E+00  2.07084904E-01  7.18347323E+00
  5    5    4      O    8   --   7.88496145E+01  9.20136855E+00  2.07084904E-01  7.18347323E+00
  6    6    1      O    8   --   8.36119274E+01  9.34962470E+00 -2.39479146E-02  7.24716347E+00
  7    7    5      O    8   --   8.33270236E+01  9.10942280E+00 -6.03976964E-02  7.12898037E+00
  8    8    3      O    8   --   8.31191019E+01  9.36437726E+00  4.63596163E-03  7.28536854E+00
  9    9    5      O    8   --   8.33270236E+01  9.10942280E+00 -6.03976965E-02  7.12898037E+00
  10   10   6      O    8   --   8.70318990E+01  9.50568206E+00  6.74962135E-01  7.28540996E+00
  11   11   5      O    8   --   8.33270236E+01  9.10942280E+00 -6.03976965E-02  7.12898037E+00
  12   12   3      O    8   --   8.31191019E+01  9.36437726E+00  4.63596167E-03  7.28536854E+00
  13   13   3      O    8   --   8.31191019E+01  9.36437726E+00  4.63596160E-03  7.28536854E+00
  14   14   5      O    8   --   8.33270236E+01  9.10942280E+00 -6.03976964E-02  7.12898037E+00
  15   15   2      O    8   --   8.05458566E+01  9.34050970E+00 -1.55234710E-01  7.14838345E+00
  16   16   6      O    8   --   8.70318990E+01  9.50568206E+00  6.74962135E-01  7.28540996E+00
  17   17   7      O    8   --   9.22625407E+01  9.39224165E+00  8.35274678E-02  7.31650409E+00
  18   18   7      O    8   --   9.22625407E+01  9.39224165E+00  8.35274678E-02  7.31650409E+00
  19   19   7      O    8   --   9.22625407E+01  9.39224165E+00  8.35274678E-02  7.31650409E+00
  20   20   7      O    8   --   9.22625407E+01  9.39224165E+00  8.35274679E-02  7.31650409E+00
  21   21   8      Cr   24  --   4.63969472E+01  2.16579037E+01  4.10835885E-02  1.19146938E+01
  22   22   8      Cr   24  --   4.63969472E+01  2.16579037E+01  4.10835885E-02  1.19146938E+01
  23   23   8      Cr   24  --   4.63969472E+01  2.16579037E+01  4.10835885E-02  1.19146938E+01
  24   24   8      Cr   24  --   4.63969472E+01  2.16579037E+01  4.10835885E-02  1.19146938E+01
  25   25   9      In   49  --   8.72847533E+01  4.63300288E+01 -7.19035774E-01  1.10805932E+01
  26   26   10     In   49  --   7.93407404E+01  4.56085509E+01  1.40969661E-01  1.10351397E+01
  27   27   9      In   49  --   8.72847533E+01  4.63300288E+01 -7.19035774E-01  1.10805932E+01
  28   28   10     In   49  --   7.93407404E+01  4.56085509E+01  1.40969661E-01  1.10351397E+01
  29   29   11     Er   68  --   8.34852154E+01  6.99716359E+01 -4.66746861E-01  6.85860526E+00
  30   30   12     Er   68  --   8.89587057E+01  6.44943857E+01  2.04249917E-01  6.87013869E+00
  31   31   12     Er   68  --   8.89587057E+01  6.44943857E+01  2.04249917E-01  6.87013869E+00
  32   32   11     Er   68  --   8.34852154E+01  6.99716359E+01 -4.66746861E-01  6.85860526E+00
------------------------------------------------------------------------------------------------
  Sum                            2.55863988E+03  7.25699354E+02 -4.23324154E-11  2.64000001E+02
```

critic2 took 4.0 s, reading the grids included, with 16 threads (AMD EPYC).

The basins hold 264.000 of the cell's 264 valence electrons, and fill 379.15 of its 379.15 Å³. An atom's charge is the valence count that the calculation gives it, less the electrons N in its basin. Its radius is that of a sphere of the basin's volume.

The moments are sums of VASP's spin density in soft-edged spheres round the atoms, as large as can be without overlapping (radii Cr 0.81 Å). They miss the spin between the spheres, so they can lie below VASP's projected moments.

| Site | Atoms | Fractional position | Valence | N | Charge (e) | Volume (Å³) | Radius (Å) | Moment in a sphere (μB) |
| --- | --- | --- | --- | --- | --- | --- | --- | --- |
| Er1 | 2 | 0.500 0.359 0.166 | 9 | 6.859 | +2.141 | 12.37 | 1.43 | +0.01, +0.01 |
| Er2 | 2 | 0.500 0.074 0.847 | 9 | 6.870 | +2.130 | 13.18 | 1.47 | 0.00, 0.00 |
| Cr | 4 | 0.746 0.718 0.013 | 14 | 11.915 | +2.085 | 6.88 | 1.18 | +1.66, +1.66, +1.66, +1.66 |
| In1 | 2 | 0.000 0.119 0.155 | 13 | 11.081 | +1.919 | 12.93 | 1.46 | 0.00, 0.00 |
| In2 | 2 | 0.000 0.346 0.842 | 13 | 11.035 | +1.965 | 11.76 | 1.41 | +0.01, +0.01 |
| O1 | 2 | 0.500 0.876 0.080 | 6 | 7.247 | -1.247 | 12.39 | 1.44 | -0.03, -0.03 |
| O2 | 2 | 0.000 0.609 0.922 | 6 | 7.148 | -1.148 | 11.94 | 1.42 | -0.06, -0.06 |
| O3 | 4 | 0.269 0.851 0.812 | 6 | 7.285 | -1.285 | 12.32 | 1.43 | 0.00, 0.00, 0.00, 0.00 |
| O4 | 2 | 0.500 0.578 0.932 | 6 | 7.184 | -1.184 | 11.68 | 1.41 | +0.05, +0.05 |
| O5 | 4 | 0.261 0.417 0.684 | 6 | 7.129 | -1.129 | 12.35 | 1.43 | -0.08, -0.08, -0.08, -0.08 |
| O6 | 2 | 0.000 0.850 0.125 | 6 | 7.285 | -1.285 | 12.90 | 1.45 | +0.02, +0.02 |
| O7 | 4 | 0.753 0.223 0.991 | 6 | 7.316 | -1.316 | 13.67 | 1.48 | 0.00, 0.00, 0.00, 0.00 |

For an error bar the charges were found again in r²SCAN+U with lighter settings: 500 eV, a 2×2×1 mesh, a grid of 72×90×100 points and no rVV10.

```
* Integrated atomic properties
# Integrable properties 1 to 4
# Id   cp   ncp   Name  Z   mult     Volume            Pop             Lap          electrons
  1    1    1      O    8   --   8.34404497E+01  9.58753837E+00  6.44582088E-01  7.24317372E+00
  2    2    2      O    8   --   8.02714898E+01  9.31871766E+00 -6.48801324E-01  7.14157741E+00
  3    3    3      O    8   --   8.30988786E+01  9.22493674E+00  9.12711221E-03  7.28695005E+00
  4    4    4      O    8   --   7.87520932E+01  9.43543074E+00 -2.87851204E-02  7.18090763E+00
  5    5    4      O    8   --   7.87520932E+01  9.43543074E+00 -2.87851205E-02  7.18090763E+00
  6    6    1      O    8   --   8.34404497E+01  9.58753837E+00  6.44582088E-01  7.24317372E+00
  7    7    5      O    8   --   8.32811880E+01  9.04506676E+00 -5.69025176E-02  7.12704925E+00
  8    8    3      O    8   --   8.30988786E+01  9.22493674E+00  9.12711221E-03  7.28695005E+00
  9    9    5      O    8   --   8.32811880E+01  9.04506676E+00 -5.69025176E-02  7.12704925E+00
  10   10   6      O    8   --   8.67881908E+01  9.20058056E+00 -1.12733028E-01  7.28274014E+00
  11   11   5      O    8   --   8.32811880E+01  9.04506676E+00 -5.69025176E-02  7.12704925E+00
  12   12   3      O    8   --   8.30988786E+01  9.22493674E+00  9.12711221E-03  7.28695005E+00
  13   13   3      O    8   --   8.30988786E+01  9.22493674E+00  9.12711220E-03  7.28695005E+00
  14   14   5      O    8   --   8.32811880E+01  9.04506676E+00 -5.69025176E-02  7.12704925E+00
  15   15   2      O    8   --   8.02714898E+01  9.31871766E+00 -6.48801324E-01  7.14157741E+00
  16   16   6      O    8   --   8.67881908E+01  9.20058056E+00 -1.12733027E-01  7.28274014E+00
  17   17   7      O    8   --   9.21415449E+01  9.46923632E+00  1.12533502E-01  7.31929734E+00
  18   18   7      O    8   --   9.21415449E+01  9.46923632E+00  1.12533502E-01  7.31929734E+00
  19   19   7      O    8   --   9.21415449E+01  9.46923632E+00  1.12533502E-01  7.31929734E+00
  20   20   7      O    8   --   9.21415449E+01  9.46923632E+00  1.12533502E-01  7.31929734E+00
  21   21   8      Cr   24  --   4.67681687E+01  2.07955919E+01  3.25996857E-02  1.19244860E+01
  22   22   8      Cr   24  --   4.67681687E+01  2.07955919E+01  3.25996857E-02  1.19244860E+01
  23   23   8      Cr   24  --   4.67681687E+01  2.07955919E+01  3.25996858E-02  1.19244860E+01
  24   24   8      Cr   24  --   4.67681687E+01  2.07955919E+01  3.25996858E-02  1.19244860E+01
  25   25   9      In   49  --   8.74142004E+01  4.52206229E+01  1.42871312E-01  1.10782206E+01
  26   26   10     In   49  --   7.94520061E+01  4.93056010E+01  7.07405357E-01  1.10315485E+01
  27   27   9      In   49  --   8.74142004E+01  4.52206229E+01  1.42871312E-01  1.10782206E+01
  28   28   10     In   49  --   7.94520061E+01  4.93056010E+01  7.07405357E-01  1.10315485E+01
  29   29   11     Er   68  --   8.35782696E+01  6.14798438E+01 -3.02532787E-01  6.85756592E+00
  30   30   12     Er   68  --   8.90436792E+01  6.25072661E+01 -5.96722064E-01  6.86870706E+00
  31   31   12     Er   68  --   8.90436792E+01  6.25072661E+01 -5.96722064E-01  6.86870706E+00
  32   32   11     Er   68  --   8.35782696E+01  6.14798438E+01 -3.02532787E-01  6.85756592E+00
------------------------------------------------------------------------------------------------
  Sum                            2.55863988E+03  7.06250529E+02 -2.22254992E-11  2.64000012E+02
```

critic2 took 1.0 s, reading the grids included, with 16 threads (AMD EPYC).

Then they were found with those settings in the hybrid HSE06, with no U.

```
       N       E                     dE             d eps       ncg     rms          rms(c)
DAV:   1    -0.305862682710E+03   -0.30586E+03   -0.41414E+00  4280   0.270E+01    0.251E+00
DAV:   2    -0.305915985310E+03   -0.53303E-01   -0.77349E-01  4672   0.929E+00    0.163E+00
DAV:   3    -0.305920471451E+03   -0.44861E-02   -0.16284E-01  4676   0.461E+00    0.145E+00
DAV:   4    -0.305919631955E+03    0.83950E-03   -0.52023E-02  4156   0.220E+00    0.109E+00
DAV:   5    -0.305918016528E+03    0.16154E-02   -0.23172E-02  3360   0.114E+00    0.854E-01
DAV:   6    -0.305917655750E+03    0.36078E-03   -0.94370E-03  3168   0.945E-01    0.632E-01
DAV:   7    -0.305917075820E+03    0.57993E-03   -0.40080E-03  2464   0.749E-01    0.494E-01
DAV:   8    -0.305916703742E+03    0.37208E-03   -0.14057E-03  1816   0.590E-01    0.388E-01
DAV:   9    -0.305916497120E+03    0.20662E-03   -0.97136E-04  1696   0.496E-01    0.303E-01
DAV:  10    -0.305916388785E+03    0.10834E-03   -0.72649E-04  1604   0.568E-01    0.238E-01
DAV:  11    -0.305916365698E+03    0.23086E-04   -0.80109E-04  1612   0.468E-01    0.187E-01
DAV:  12    -0.305916373041E+03   -0.73431E-05   -0.62322E-04  1568   0.576E-01    0.144E-01
DAV:  13    -0.305916404758E+03   -0.31717E-04   -0.61102E-04  1544   0.457E-01    0.114E-01
DAV:  14    -0.305916448163E+03   -0.43405E-04   -0.57177E-04  1488   0.538E-01
   1 F= -.30591645E+03 E0= -.30591645E+03  d E =-.288678E-48  mag=     8.0000
```

```
* Integrated atomic properties
# Integrable properties 1 to 4
# Id   cp   ncp   Name  Z   mult     Volume            Pop             Lap          electrons
  1    1    1      O    8   --   8.34888098E+01  9.60160511E+00  6.51754476E-01  7.25689627E+00
  2    2    2      O    8   --   8.04386137E+01  9.33385338E+00 -6.41085472E-01  7.15643242E+00
  3    3    3      O    8   --   8.32163454E+01  9.23746616E+00  6.42997380E-03  7.29905717E+00
  4    4    4      O    8   --   7.86743308E+01  9.43954233E+00 -1.83479187E-02  7.18486246E+00
  5    5    4      O    8   --   7.86742967E+01  9.43954203E+00 -1.83478035E-02  7.18486252E+00
  6    6    1      O    8   --   8.34888240E+01  9.60160611E+00  6.51757290E-01  7.25689622E+00
  7    7    5      O    8   --   8.33747692E+01  9.05359515E+00 -3.55405163E-02  7.13524804E+00
  8    8    3      O    8   --   8.32163702E+01  9.23746702E+00  6.42935318E-03  7.29905716E+00
  9    9    5      O    8   --   8.33748372E+01  9.05359568E+00 -3.55526463E-02  7.13524943E+00
  10   10   6      O    8   --   8.68779034E+01  9.20708961E+00 -8.82209172E-02  7.28895131E+00
  11   11   5      O    8   --   8.33747922E+01  9.05359604E+00 -3.55437645E-02  7.13524895E+00
  12   12   3      O    8   --   8.32163632E+01  9.23746639E+00  6.42330906E-03  7.29905704E+00
  13   13   3      O    8   --   8.32163552E+01  9.23746632E+00  6.42348364E-03  7.29905792E+00
  14   14   5      O    8   --   8.33748488E+01  9.05359701E+00 -3.55533904E-02  7.13524974E+00
  15   15   2      O    8   --   8.04385478E+01  9.33385246E+00 -6.41077973E-01  7.15643077E+00
  16   16   6      O    8   --   8.68778821E+01  9.20709032E+00 -8.82273613E-02  7.28895046E+00
  17   17   7      O    8   --   9.23799934E+01  9.47984625E+00  1.19092832E-01  7.32996163E+00
  18   18   7      O    8   --   9.23800181E+01  9.47984509E+00  1.19092407E-01  7.32996196E+00
  19   19   7      O    8   --   9.23799828E+01  9.47984587E+00  1.19089600E-01  7.32996138E+00
  20   20   7      O    8   --   9.23800324E+01  9.47984373E+00  1.19090915E-01  7.32996146E+00
  21   21   8      Cr   24  --   4.68682708E+01  2.07766139E+01  3.08621547E-02  1.19054563E+01
  22   22   8      Cr   24  --   4.68682481E+01  2.07766083E+01  3.08618525E-02  1.19054546E+01
  23   23   8      Cr   24  --   4.68682585E+01  2.07766094E+01  3.08615109E-02  1.19054553E+01
  24   24   8      Cr   24  --   4.68682631E+01  2.07766130E+01  3.08613452E-02  1.19054560E+01
  25   25   9      In   49  --   8.67938308E+01  4.52050363E+01  6.41723130E-02  1.10632425E+01
  26   26   10     In   49  --   7.90501232E+01  4.92935931E+01  7.13677151E-01  1.10200807E+01
  27   27   9      In   49  --   8.67937970E+01  4.52050364E+01  6.41727850E-02  1.10632419E+01
  28   28   10     In   49  --   7.90501388E+01  4.92935956E+01  7.13669039E-01  1.10200806E+01
  29   29   11     Er   68  --   8.34467478E+01  6.14609733E+01 -2.99178647E-01  6.83955828E+00
  30   30   12     Er   68  --   8.88707582E+01  6.24881701E+01 -6.24432722E-01  6.85053739E+00
  31   31   12     Er   68  --   8.88707658E+01  6.24881677E+01 -6.24432734E-01  6.85053618E+00
  32   32   11     Er   68  --   8.34467597E+01  6.14609733E+01 -2.99179926E-01  6.83955828E+00
------------------------------------------------------------------------------------------------
  Sum                            2.55863988E+03  7.06249802E+02 -1.30924160E-11  2.64000012E+02
```

The error bar is the root of the sum of the squares of the two changes in each element's mean. It covers the settings and the choice between these two functionals, and not the choice of how to divide space.

| Element | First run (e) | Lighter settings (e) | HSE06 (e) | ± |
| --- | --- | --- | --- | --- |
| Er | +2.136 | +2.137 | +2.155 | 0.018 |
| Cr | +2.085 | +2.075 | +2.095 | 0.021 |
| In | +1.942 | +1.945 | +1.958 | 0.014 |
| O | -1.233 | -1.231 | -1.242 | 0.010 |

Hirshfeld's rule divides space otherwise. It shares the density at each point among the atoms in proportion to their free, neutral densities, and usually gives smaller charges. Here it was applied to the smooth valence density of the first run.

```
* Integrated atomic properties
# Integrable properties 1 to 4
# Id   cp   ncp   Name  Z   mult     Volume            Pop             Lap          electrons
  1    1    1      O    8   --   5.29353874E+01  8.47374620E+00 -2.32775369E+00  6.36799765E+00
  2    2    2      O    8   --   5.19681240E+01  8.53093995E+00 -2.14817638E+00  6.33799379E+00
  3    3    3      O    8   --   5.17693278E+01  8.47323791E+00 -2.33325376E+00  6.38420553E+00
  4    4    4      O    8   --   5.25380368E+01  8.38991461E+00 -2.14678787E+00  6.36950174E+00
  5    5    4      O    8   --   5.25380368E+01  8.38991461E+00 -2.14678787E+00  6.36950174E+00
  6    6    1      O    8   --   5.29353874E+01  8.47374620E+00 -2.32775369E+00  6.36799765E+00
  7    7    5      O    8   --   5.34732358E+01  8.31869792E+00 -2.07559871E+00  6.33110971E+00
  8    8    3      O    8   --   5.17693278E+01  8.47323791E+00 -2.33325376E+00  6.38420553E+00
  9    9    5      O    8   --   5.34732358E+01  8.31869792E+00 -2.07559871E+00  6.33110971E+00
  10   10   6      O    8   --   5.21146953E+01  8.58474958E+00 -2.38385651E+00  6.36124982E+00
  11   11   5      O    8   --   5.34732358E+01  8.31869792E+00 -2.07559871E+00  6.33110971E+00
  12   12   3      O    8   --   5.17693278E+01  8.47323791E+00 -2.33325376E+00  6.38420553E+00
  13   13   3      O    8   --   5.17693278E+01  8.47323791E+00 -2.33325376E+00  6.38420553E+00
  14   14   5      O    8   --   5.34732358E+01  8.31869792E+00 -2.07559871E+00  6.33110971E+00
  15   15   2      O    8   --   5.19681240E+01  8.53093995E+00 -2.14817638E+00  6.33799379E+00
  16   16   6      O    8   --   5.21146953E+01  8.58474958E+00 -2.38385651E+00  6.36124982E+00
  17   17   7      O    8   --   5.44644021E+01  8.46346699E+00 -2.40614529E+00  6.37451165E+00
  18   18   7      O    8   --   5.44644021E+01  8.46346699E+00 -2.40614529E+00  6.37451165E+00
  19   19   7      O    8   --   5.44644021E+01  8.46346699E+00 -2.40614529E+00  6.37451165E+00
  20   20   7      O    8   --   5.44644021E+01  8.46346699E+00 -2.40614529E+00  6.37451165E+00
  21   21   8      Cr   24  --   8.96055937E+01  2.30984354E+01  3.45437065E+00  1.33255704E+01
  22   22   8      Cr   24  --   8.96055937E+01  2.30984354E+01  3.45437065E+00  1.33255704E+01
  23   23   8      Cr   24  --   8.96055937E+01  2.30984354E+01  3.45437065E+00  1.33255704E+01
  24   24   8      Cr   24  --   8.96055937E+01  2.30984354E+01  3.45437065E+00  1.33255704E+01
  25   25   9      In   49  --   1.39202346E+02  4.76562258E+01  3.28300847E+00  1.24171323E+01
  26   26   10     In   49  --   1.33083870E+02  4.69931843E+01  3.57012990E+00  1.24357560E+01
  27   27   9      In   49  --   1.39202346E+02  4.76562258E+01  3.28300847E+00  1.24171323E+01
  28   28   10     In   49  --   1.33083870E+02  4.69931843E+01  3.57012990E+00  1.24357560E+01
  29   29   11     Er   68  --   1.45647775E+02  7.15162239E+01  4.56714160E+00  8.45689990E+00
  30   30   12     Er   68  --   1.53204586E+02  6.59970163E+01  4.30754869E+00  8.42267471E+00
  31   31   12     Er   68  --   1.53204586E+02  6.59970163E+01  4.30754869E+00  8.42267471E+00
  32   32   11     Er   68  --   1.45647775E+02  7.15162239E+01  4.56714160E+00  8.45689990E+00
------------------------------------------------------------------------------------------------
  Sum                            2.55863988E+03  7.25699354E+02 -2.61805688E-10  2.64000001E+02
```

critic2 took 13.9 s, reading the grids included, with 16 threads (AMD EPYC).

| Element | Valence | Mean N | Hirshfeld charge (e) | Bader charge (e) |
| --- | --- | --- | --- | --- |
| Er | 9 | 8.440 | +0.560 | +2.136 |
| Cr | 14 | 13.326 | +0.674 | +2.085 |
| In | 13 | 12.426 | +0.574 | +1.942 |
| O | 6 | 6.362 | -0.362 | -1.233 |

The nominal charges are oxidation states that were assumed with the composition, and not calculated, so they need not be this structure's. Against them the mean Bader charges are Er +2.14 for +3 (71%), Cr +2.09 for +6 (35%), In +1.94 for +1 (194%) and O -1.23 for -2 (62%).

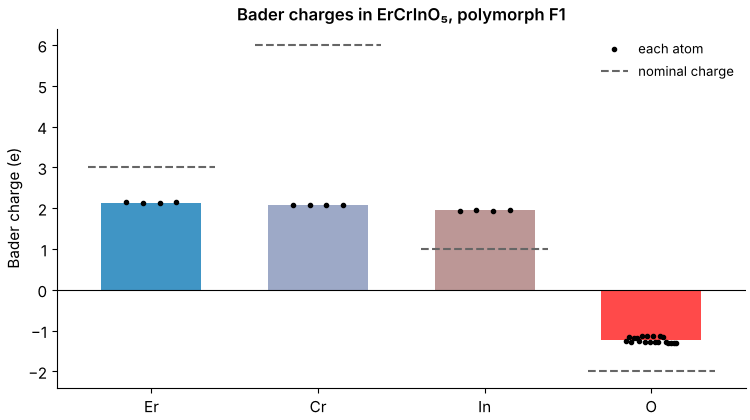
The Bader charge of each atom (dots) and each element's mean (bars), with the assumed nominal charges (dashed).

Neighbours are pairs with no third atom in the sphere that they span, and within 1.2 times either atom's nearest distance, with each distance scaled by the two covalent radii. A contact with under a fifth of the density of the densest one between the same elements is left out, as is one whose line dips twice. Along each pair's straight line the density of all electrons was interpolated, and its least value found. That lies close to the bond critical point of an unbent bond. It is low where closed shells touch, and higher where electrons are shared. Its place divides the distance into two radii.

| Pair | Distance (Å) | In the cell | Least density (e/Å³) | First radius (Å) | Second radius (Å) |
| --- | --- | --- | --- | --- | --- |
| Cr–O5 | 1.774 | 4 | 1.106 | 0.89 | 0.89 |
| Cr–O2 | 1.879 | 4 | 0.835 | 0.94 | 0.94 |
| Cr–O4 | 1.929 | 4 | 0.739 | 0.95 | 0.98 |
| Cr–O1 | 1.965 | 4 | 0.669 | 0.96 | 1.00 |
| Cr–O3 | 1.973 | 4 | 0.645 | 0.97 | 1.01 |
| Cr–O6 | 2.034 | 4 | 0.542 | 0.98 | 1.06 |
| In1–O6 | 2.069 | 2 | 0.641 | 1.08 | 0.99 |
| In1–O3 | 2.083 | 4 | 0.621 | 1.08 | 1.00 |
| In2–O5 | 2.104 | 4 | 0.593 | 1.07 | 1.03 |
| In2–O2 | 2.111 | 2 | 0.570 | 1.10 | 1.01 |
| In2–O7 | 2.139 | 4 | 0.553 | 1.09 | 1.05 |
| In1–O7 | 2.155 | 4 | 0.534 | 1.10 | 1.06 |
| In2–O6 | 2.369 | 2 | 0.325 | 1.21 | 1.16 |
| Er2–O3 | 2.192 | 4 | 0.551 | 1.16 | 1.03 |
| Er1–O5 | 2.221 | 4 | 0.506 | 1.18 | 1.04 |
| Er2–O7 | 2.239 | 4 | 0.490 | 1.19 | 1.05 |
| Er2–O1 | 2.291 | 2 | 0.433 | 1.19 | 1.10 |
| Er1–O4 | 2.297 | 2 | 0.431 | 1.19 | 1.10 |
| Er1–O7 | 2.340 | 4 | 0.384 | 1.22 | 1.12 |
| Er1–O3 | 2.438 | 4 | 0.307 | 1.27 | 1.17 |
| Er2–O1 | 2.473 | 2 | 0.273 | 1.29 | 1.19 |
| Er1–O4 | 2.582 | 2 | 0.212 | 1.32 | 1.27 |

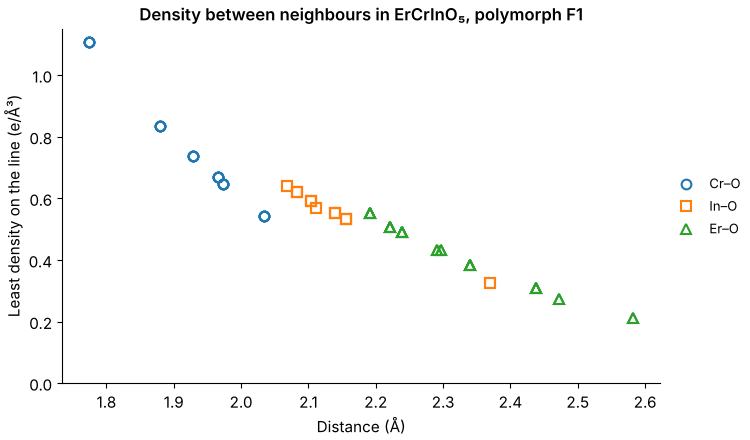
The least electron density on the straight line between each pair of neighbours, against their distance.

This is the density in e/Å³ along the densest contact of each pair of elements, against the share of the way from the first atom to the second.

| Share | Cr–O, 1.77 Å | In–O, 2.07 Å | Er–O, 2.19 Å |
| --- | --- | --- | --- |
| 0.15 | 20.4 | 30.1 | 64 |
| 0.20 | 14 | 19.5 | 18.6 |
| 0.25 | 9.26 | 11.1 | 7.86 |
| 0.30 | 5.36 | 5.45 | 4.2 |
| 0.35 | 3 | 2.61 | 2.31 |
| 0.40 | 1.79 | 1.34 | 1.29 |
| 0.45 | 1.25 | 0.815 | 0.777 |
| 0.50 | 1.11 | 0.648 | 0.576 |
| 0.55 | 1.21 | 0.678 | 0.566 |
| 0.60 | 1.53 | 0.861 | 0.708 |
| 0.65 | 2.07 | 1.23 | 1.03 |
| 0.70 | 2.88 | 1.86 | 1.61 |
| 0.75 | 4.03 | 2.85 | 2.56 |
| 0.80 | 5.5 | 4.32 | 4.06 |
| 0.85 | 7.46 | 6.2 | 6.09 |

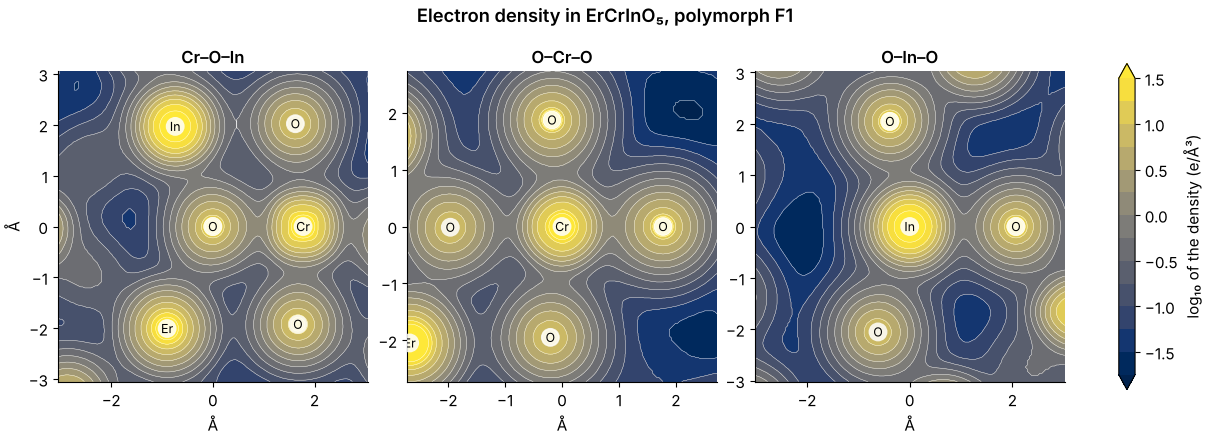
The density of all electrons in planes through Cr–O–In, O–Cr–O and O–In–O, with contours a quarter of a decade apart. Atoms within 0.35 Å of a plane are labelled.

The electron localisation function, ELF, is near 1 where electrons pair, 0.5 in a uniform gas, and near 0 between closed shells. It was found from the smooth valence orbitals, as the mean of the two spins', on a grid of 36×48×54 points, so it is only qualitative near a nucleus, and means nothing inside the cores. These are its values along the same lines.

| Share | Cr–O | In–O | Er–O |
| --- | --- | --- | --- |
| 0.25 | 0.71 | 0.04 | 0.18 |
| 0.30 | 0.65 | 0.10 | 0.27 |
| 0.35 | 0.50 | 0.17 | 0.28 |
| 0.40 | 0.32 | 0.18 | 0.23 |
| 0.45 | 0.21 | 0.16 | 0.19 |
| 0.50 | 0.27 | 0.17 | 0.21 |
| 0.55 | 0.48 | 0.33 | 0.34 |
| 0.60 | 0.70 | 0.58 | 0.57 |
| 0.65 | 0.81 | 0.77 | 0.77 |
| 0.70 | 0.83 | 0.84 | 0.84 |
| 0.75 | 0.79 | 0.83 | 0.85 |

| Pair | Mean ELF where the density is least |
| --- | --- |
| Cr–O | 0.21 |
| In–O | 0.18 |
| Er–O | 0.20 |

Its maxima above 0.6 that lie over 0.45 Å from every nucleus mark bonding pairs, lone pairs, or the closed outer shell of an anion or a cation. One this close to a heavy atom can lie inside its core. In a void with almost no density the function is unreliable. Those over 0.5 Å beyond the nearest atom's covalent radius aren't listed. This is the highest beside each site.

| Nearest site | ELF | Fractional position | Distance (Å) | Next nearest | Its distance (Å) |
| --- | --- | --- | --- | --- | --- |
| O4 | 0.88 | 0.500 0.500 0.963 | 0.65 | Er1 | 2.02 |
| O5 | 0.87 | 0.306 0.479 0.685 | 0.55 | Er1 | 1.69 |
| O2 | 0.87 | 0.000 0.375 0.352 | 0.60 | In2 | 2.13 |
| O1 | 0.86 | 0.500 0.062 0.537 | 0.59 | Er2 | 1.91 |
| O6 | 0.86 | 0.000 0.812 0.185 | 0.59 | In2 | 1.79 |
| O7 | 0.86 | 0.278 0.292 0.019 | 0.60 | Er1 | 1.88 |
| O3 | 0.86 | 0.333 0.188 0.278 | 0.56 | Er1 | 1.89 |
| Cr | 0.77 | 0.250 0.333 0.481 | 0.48 | O2 | 1.62 |

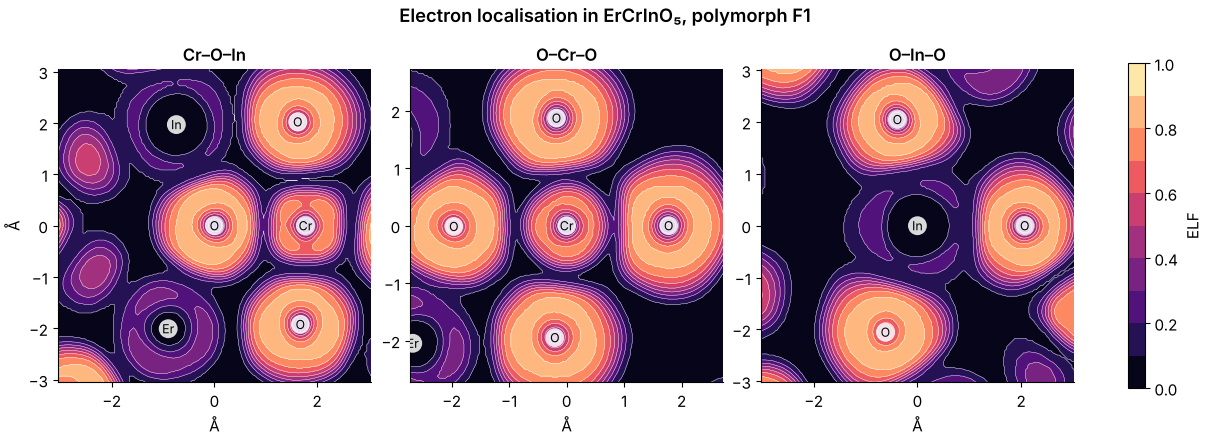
The electron localisation function of the valence electrons in planes through Cr–O–In, O–Cr–O and O–In–O. Atoms within 0.35 Å of a plane are labelled, and values inside their cores mean nothing. Any specks or ragged edges where the density is low are numerical noise.

VASP averages an electron's electrostatic energy in the smooth density over a small sphere round each nucleus. Between atoms of one element, a lower energy tends to bind the core electrons more tightly. It isn't a core level, which also feels exchange and correlation, and the true shape of the atom's own shells inside its sphere. So calculated core levels can split by more or less. These are VASP's values in eV, with the atoms in order of atomic number.

```
 average (electrostatic) potential at core
       1-118.8368       2-118.9166       3-118.2799       4-118.1210       5-118.1210
       6-118.8368       7-118.6816       8-118.2799       9-118.6816      10-118.6610
      11-118.6816      12-118.2799      13-118.2799      14-118.6816      15-118.9166
      16-118.6610      17-118.3669      18-118.3669      19-118.3669      20-118.3669
      21 -99.7685      22 -99.7685      23 -99.7685      24 -99.7685      25 -77.8327
      26 -77.7417      27 -77.8327      28 -77.7417      29 -35.5065      30 -35.8553
      31 -35.8553      32 -35.5065
```

| Site | Energy at the core (eV) | Below the element's mean (eV) | Madelung potential of the Bader charges (V) | Of the nominal charges (V) |
| --- | --- | --- | --- | --- |
| Er1 | -35.507 | -0.17 | -21.92 | -31.55 |
| Er2 | -35.855 | +0.17 | -21.14 | -30.90 |
| Cr | -99.769 | 0.00 | -25.17 | -54.80 |
| In1 | -77.833 | +0.05 | -20.56 | -21.46 |
| In2 | -77.742 | -0.05 | -21.08 | -21.07 |
| O1 | -118.837 | +0.32 | +15.08 | +34.82 |
| O2 | -118.917 | +0.40 | +13.79 | +31.26 |
| O3 | -118.280 | -0.24 | +15.18 | +25.53 |
| O4 | -118.121 | -0.40 | +13.44 | +33.78 |
| O5 | -118.682 | +0.16 | +13.38 | +27.14 |
| O6 | -118.661 | +0.14 | +15.63 | +27.94 |
| O7 | -118.367 | -0.15 | +15.39 | +14.37 |

The Madelung potentials are Ewald sums over point charges at the other nuclei. A higher one binds electrons more tightly, but it leaves out the atom's own charge and the shapes of its neighbours, so it need not follow small shifts. Their energy, E = ½ Σ qV, is -14.32 eV per atom with the Bader charges and -44.10 with the nominal ones.
